# Phonon polaritons: Si3SnGeO9, polymorph F1

The nominal charges in Si3SnGeO9 are Si +4, Sn +2, Ge +4 and O -2.

## Ordering F1-28 (P1)

It stands for 66% of the polymorph at 300 K. Its modes are its own, so what follows isn't averaged with other orderings.

The modes are from r²SCAN+rVV10, and the response to a field from r²SCAN, in our DFT code.

Light and a polar vibration of the same frequency mix into a phonon polariton. Its wave vector is k = 2πν√ε(ν), where ε(ν) is ε∞ plus each mode's S/(ν₀² − ν²). The strengths S follow from the Born charges and the modes, and are printed in the log of the infrared spectrum.

With ε∞ of 2.813, 2.847 and 2.772 along x, y and z, and without damping, these give the following. A dash marks a negative permittivity, at which no wave travels. Only the diagonal is used, which is approximate in a crystal of this low symmetry.

| cm⁻¹ | ε xx | ε yy | ε zz | k/2π along x, y, z's fields (cm⁻¹) |
| --- | --- | --- | --- | --- |
| 20.4 | 5.40 | 6.43 | 5.52 | 47 52 48 |
| 40.4 | 5.46 | 6.95 | 5.61 | 94 107 96 |
| 60.4 | 5.56 | 8.81 | 6.01 | 142 179 148 |
| 80.4 | 5.84 | 2.95 | 5.87 | 194 138 195 |
| 100.4 | 8.51 | 6.65 | 7.06 | 293 259 267 |
| 120.4 | 6.11 | 7.15 | 11.07 | 298 322 401 |
| 140.4 | 11.62 | 22.90 | 65.18 | 479 672 1133 |
| 160.4 | 5.27 | 4.96 | 4.41 | 368 357 337 |
| 180.4 | 5.15 | 4.98 | 4.69 | 409 402 391 |
| 200.4 | 5.75 | 5.64 | 4.96 | 480 476 446 |
| 220.4 | 6.49 | 6.14 | 4.55 | 562 546 470 |
| 240.4 | 9.41 | 11.06 | 5.48 | 737 799 563 |
| 260.4 | 2.08 | -1.34 | -0.24 | 375 – – |
| 280.4 | 4.85 | 4.03 | 2.66 | 617 563 457 |
| 300.4 | 5.65 | 5.58 | 4.44 | 714 710 633 |
| 320.4 | 5.45 | 7.34 | 3.24 | 748 868 577 |
| 340.4 | -2.41 | 6.81 | 2.49 | – 888 537 |
| 360.4 | 6.20 | 7.16 | 4.78 | 897 965 788 |
| 380.4 | 6.86 | 14.40 | 4.99 | 996 1443 850 |
| 400.4 | 7.08 | 8.27 | 13.80 | 1065 1151 1487 |
| 420.4 | 6.25 | 6.70 | 4.45 | 1051 1088 886 |
| 440.4 | 5.53 | -7.36 | 1.39 | 1036 – 520 |
| 460.4 | 21.59 | 6.88 | 33.48 | 2139 1207 2664 |
| 480.4 | -5.20 | -8.05 | 3.46 | – – 894 |
| 500.4 | 1.08 | 3.20 | 4.25 | 520 895 1032 |
| 520.4 | 2.89 | 2.93 | 4.74 | 885 891 1133 |
| 540.4 | 11.79 | 10.72 | 17.78 | 1856 1769 2279 |
| 560.4 | 0.30 | 1.86 | -1.42 | 309 764 – |
| 580.4 | 1.96 | 2.65 | 2.63 | 812 944 941 |
| 600.4 | 3.76 | 1.19 | 0.89 | 1165 654 568 |
| 620.4 | 2.34 | 2.66 | 3.21 | 949 1011 1112 |
| 640.4 | 2.87 | 3.30 | 4.07 | 1085 1164 1292 |
| 660.4 | 3.38 | 5.17 | 5.67 | 1213 1501 1572 |
| 680.4 | 3.41 | 16.86 | 17.30 | 1257 2794 2830 |
| 700.4 | 3.19 | 2.53 | 3.74 | 1251 1114 1354 |
| 720.4 | 3.99 | 3.62 | 5.14 | 1438 1371 1633 |
| 740.4 | -12.23 | -15.63 | -35.91 | – – – |
| 760.4 | 3.62 | 3.47 | 4.01 | 1448 1417 1523 |
| 780.4 | 4.65 | 4.09 | 8.08 | 1683 1577 2219 |
| 800.4 | 9.81 | 135.15 | 5.30 | 2507 9305 1842 |
| 820.4 | 4.63 | 2.03 | 2.09 | 1764 1170 1185 |
| 840.4 | 10.24 | 4.43 | 3.89 | 2689 1768 1659 |
| 860.4 | 4.48 | 5.19 | 4.67 | 1821 1960 1859 |
| 880.4 | 3.70 | 5.21 | 4.62 | 1694 2010 1892 |
| 900.4 | 4.68 | 2.23 | 6.87 | 1947 1344 2360 |
| 920.4 | -41.97 | 2.08 | -423.56 | – 1327 – |
| 940.4 | 24.38 | 6.53 | 4.71 | 4644 2404 2041 |
| 960.4 | 4.11 | 3.74 | 1.96 | 1946 1857 1345 |
| 980.4 | 34.85 | 29.84 | 5.70 | 5788 5356 2340 |
| 1000.4 | -65.87 | 5.60 | 2.65 | – 2368 1630 |
| 1020.4 | -13.76 | 1.14 | 7.43 | – 1087 2781 |
| 1040.4 | 26.00 | 11.04 | -14.73 | 5305 3456 – |
| 1060.4 | -6.82 | -24.03 | -1.00 | – – – |
| 1080.4 | -3.67 | -8.94 | -11.97 | – – – |
| 1100.4 | -1.22 | -3.25 | -1.89 | – – – |
| 1120.4 | -3.30 | 0.13 | 0.52 | – 409 807 |
| 1140.4 | 0.04 | 1.86 | 0.88 | 228 1554 1072 |
| 1160.4 | 0.54 | -0.94 | 1.52 | 853 – 1431 |
| 1180.4 | 0.86 | 0.13 | 2.32 | 1092 419 1796 |
| 1200.4 | 1.05 | 0.16 | -20.85 | 1229 476 – |
| 1220.4 | 1.26 | 0.95 | -0.17 | 1368 1189 – |
| 1240.4 | 1.40 | 1.18 | 0.68 | 1467 1350 1026 |
| 1260.4 | 1.52 | 1.36 | 1.05 | 1553 1469 1290 |
| 1280.4 | 1.62 | 1.49 | 1.27 | 1628 1565 1443 |
| 1300.4 | 1.70 | 1.61 | 1.43 | 1697 1648 1554 |
| 1320.4 | 1.78 | 1.70 | 1.55 | 1760 1722 1644 |
| 1340.4 | 1.84 | 1.78 | 1.65 | 1820 1789 1722 |
| 1360.4 | 1.90 | 1.85 | 1.73 | 1876 1851 1790 |
| 1380.4 | 1.95 | 1.91 | 1.80 | 1929 1909 1853 |
| 1400.4 | 2.00 | 1.97 | 1.86 | 1980 1964 1912 |
| 1420.4 | 2.04 | 2.02 | 1.92 | 2029 2017 1967 |
| 1440.4 | 2.08 | 2.06 | 1.97 | 2077 2068 2019 |
| 1460.4 | 2.11 | 2.10 | 2.01 | 2124 2116 2069 |
| 1480.4 | 2.15 | 2.14 | 2.05 | 2169 2164 2118 |
| 1500.4 | 2.18 | 2.17 | 2.08 | 2213 2210 2165 |
| 1520.4 | 2.20 | 2.20 | 2.11 | 2257 2255 2210 |

Where some of the whole tensor's principal values are negative and others positive the crystal is hyperbolic, and guides light on cones. These are the ranges over which the number of negative values stays the same, leaving out those narrower than 3 cm⁻¹:

| From (cm⁻¹) | To (cm⁻¹) | Signs |
| --- | --- | --- |
| 141 | 145 | one principal value negative |
| 243 | 246 | one principal value negative |
| 258 | 263 | one principal value negative |
| 264 | 267 | one principal value negative |
| 268 | 274 | one principal value negative |
| 386 | 390 | one principal value negative |
| 427 | 433 | one principal value negative |
| 444 | 449 | one principal value negative |
| 461 | 464 | one principal value negative |
| 469 | 477 | one principal value negative |
| 477 | 482 | two negative |
| 483 | 494 | two negative |
| 496 | 500 | one principal value negative |
| 503 | 512 | one principal value negative |
| 524 | 529 | one principal value negative |
| 546 | 551 | one principal value negative |
| 553 | 557 | one principal value negative |
| 557 | 562 | two negative |
| 597 | 601 | one principal value negative |
| 681 | 684 | one principal value negative |
| 740 | 743 | one principal value negative |
| 788 | 792 | one principal value negative |
| 793 | 798 | one principal value negative |
| 804 | 810 | one principal value negative |
| 844 | 849 | one principal value negative |
| 869 | 875 | one principal value negative |
| 890 | 896 | one principal value negative |
| 920 | 937 | one principal value negative |
| 943 | 949 | one principal value negative |
| 981 | 987 | one principal value negative |
| 993 | 998 | one principal value negative |
| 1000 | 1005 | one principal value negative |
| 1006 | 1014 | one principal value negative |
| 1016 | 1030 | one principal value negative |
| 1033 | 1038 | one principal value negative |
| 1039 | 1042 | one principal value negative |
| 1044 | 1047 | two negative |
| 1048 | 1053 | one principal value negative |
| 1053 | 1056 | two negative |
| 1058 | 1063 | all three negative |
| 1063 | 1068 | two negative |
| 1071 | 1077 | two negative |
| 1080 | 1087 | two negative |
| 1088 | 1091 | two negative |
| 1091 | 1101 | all three negative |
| 1101 | 1104 | two negative |
| 1104 | 1109 | one principal value negative |
| 1109 | 1112 | two negative |
| 1112 | 1119 | one principal value negative |
| 1124 | 1130 | one principal value negative |
| 1130 | 1136 | two negative |
| 1136 | 1142 | one principal value negative |
| 1146 | 1156 | one principal value negative |
| 1156 | 1170 | one principal value negative |
| 1171 | 1179 | one principal value negative |
| 1199 | 1223 | one principal value negative |

A flat face binds a surface polariton near where ε rises through −1, and a small sphere resonates where it rises through −2. Taking each axis as if it were isotropic, and leaving out crossings that lie within 1 cm⁻¹ of a mode with strength along that axis:

| Axis | ε = −1 (cm⁻¹) | ε = −2 (cm⁻¹) |
| --- | --- | --- |
| x | 104, 233, 244, 259, 312, 341, 351, 387, 430, 456, 491, 496, 504, 525, 548, 554, 558, 741, 793, 848, 871, 921, 947, 952, 984, 1004, 1016, 1028, 1047, 1078, 1083, 1102, 1110, 1122, 1126 | 244, 312, 340, 430, 455, 488, 525, 548, 553, 741, 793, 847, 871, 921, 947, 951, 983, 1004, 1016, 1026, 1047, 1067, 1075, 1081, 1097, 1121, 1124 |
| y | 244, 260, 269, 345, 389, 397, 404, 410, 436, 441, 446, 455, 471, 481, 507, 526, 542, 547, 599, 667, 682, 742, 802, 817, 870, 894, 952, 983, 996, 1013, 1019, 1066, 1077, 1082, 1110, 1134, 1153, 1160, 1173 | 244, 260, 269, 345, 389, 397, 410, 436, 441, 445, 455, 471, 481, 492, 506, 525, 599, 667, 682, 741, 802, 817, 870, 893, 951, 983, 996, 1012, 1066, 1076, 1082, 1105, 1133, 1151, 1158 |
| z | 124, 143, 171, 260, 266, 273, 463, 467, 549, 553, 561, 599, 682, 742, 752, 791, 807, 870, 933, 995, 1007, 1016, 1060, 1082, 1104, 1110, 1213 | 123, 143, 260, 266, 462, 549, 553, 560, 599, 682, 742, 751, 791, 796, 806, 932, 994, 1007, 1016, 1082, 1100, 1209 |

With a break of under 0.5 cm⁻¹ taken as none, the widest band in which ε is under −1 is 469.0–491.5 cm⁻¹ along x, 1091.1–1110.3 cm⁻¹ along y and 1038.5–1060.4 cm⁻¹ along z. Such a band can end within 1 cm⁻¹ of a mode, and so at a crossing that the table leaves out.

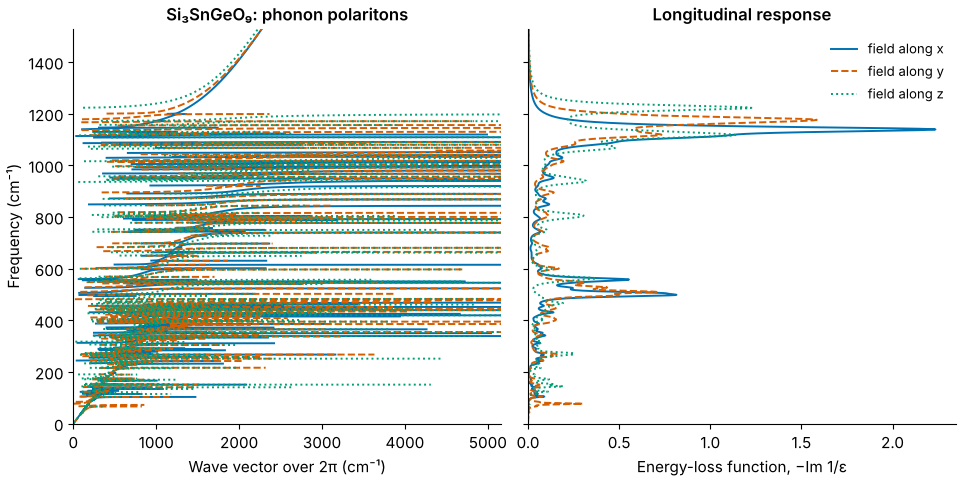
Left: the dispersion of light in ordering F1-28 (P1), without damping, for a field along each Cartesian axis. No wave travels where a curve is missing. Right: the energy-loss function with the assumed widths, which peaks at the longitudinal frequencies.

The widest ranges over which it is hyperbolic without a break, on a grid with steps of 0.25 cm⁻¹, are 1101–1142, 469–494 and 1199–1223 cm⁻¹.

## Ordering F1-1 (P-1)

It stands for 17% of the polymorph at 300 K. Its modes are its own, so what follows isn't averaged with other orderings.

The modes are from r²SCAN+rVV10, and the response to a field from r²SCAN, in our DFT code.

Light and a polar vibration of the same frequency mix into a phonon polariton. Its wave vector is k = 2πν√ε(ν), where ε(ν) is ε∞ plus each mode's S/(ν₀² − ν²). The strengths S follow from the Born charges and the modes, and are printed in the log of the infrared spectrum.

With ε∞ of 2.813, 2.844 and 2.781 along x, y and z, and without damping, these give the following. A dash marks a negative permittivity, at which no wave travels. Only the diagonal is used, which is approximate in a crystal of this low symmetry.

| cm⁻¹ | ε xx | ε yy | ε zz | k/2π along x, y, z's fields (cm⁻¹) |
| --- | --- | --- | --- | --- |
| 20.4 | 5.40 | 6.26 | 5.55 | 47 51 48 |
| 40.4 | 5.46 | 6.64 | 5.66 | 94 104 96 |
| 60.4 | 5.64 | 7.97 | 6.31 | 143 171 152 |
| 80.4 | 5.80 | 1.97 | 5.93 | 194 113 196 |
| 100.4 | 8.32 | 5.82 | 6.96 | 290 242 265 |
| 120.4 | 4.26 | 5.72 | 2.67 | 248 288 197 |
| 140.4 | 4.48 | -0.30 | 5.77 | 297 – 337 |
| 160.4 | 5.17 | 5.44 | 3.33 | 365 374 293 |
| 180.4 | 5.23 | 5.04 | 3.61 | 413 405 343 |
| 200.4 | 5.93 | 5.47 | 4.94 | 488 469 445 |
| 220.4 | 7.15 | 9.70 | 9.02 | 589 686 662 |
| 240.4 | 6.29 | 10.30 | 4.52 | 603 771 511 |
| 260.4 | 9.58 | 0.29 | -20.22 | 806 141 – |
| 280.4 | 3.84 | 1.42 | 2.21 | 550 334 417 |
| 300.4 | 5.02 | 6.11 | 3.50 | 673 742 562 |
| 320.4 | 3.73 | 5.15 | -0.08 | 619 727 – |
| 340.4 | 2.91 | 1.07 | 2.77 | 580 353 566 |
| 360.4 | 7.03 | 7.17 | 4.46 | 956 965 761 |
| 380.4 | 8.05 | 19.44 | 3.94 | 1079 1677 755 |
| 400.4 | 5.24 | -2.74 | 5.11 | 916 – 905 |
| 420.4 | 4.78 | 1.75 | 2.85 | 919 556 710 |
| 440.4 | 8.41 | 4.44 | 3.81 | 1277 928 860 |
| 460.4 | 16.58 | 4.70 | 1.29 | 1875 998 522 |
| 480.4 | -9.09 | -44.00 | 2.68 | – – 786 |
| 500.4 | -1.37 | 5.58 | 9.82 | – 1182 1568 |
| 520.4 | 1.26 | 0.41 | 3.70 | 583 335 1001 |
| 540.4 | 4.55 | 2.17 | 6.55 | 1153 796 1383 |
| 560.4 | 0.57 | 2.15 | 4.35 | 425 822 1168 |
| 580.4 | 1.83 | 2.86 | 0.74 | 784 982 498 |
| 600.4 | 2.66 | 1.54 | 0.90 | 978 746 569 |
| 620.4 | 2.39 | 2.25 | 2.83 | 959 931 1043 |
| 640.4 | 2.81 | 2.82 | 3.47 | 1074 1076 1192 |
| 660.4 | 3.35 | 3.59 | 4.74 | 1209 1252 1437 |
| 680.4 | 3.26 | 2.76 | 3.91 | 1229 1130 1346 |
| 700.4 | 3.59 | 3.49 | 4.58 | 1328 1309 1498 |
| 720.4 | 3.99 | 3.99 | 5.46 | 1439 1439 1683 |
| 740.4 | 5.49 | 6.78 | 9.86 | 1735 1929 2325 |
| 760.4 | 5.04 | 3.86 | 8.78 | 1707 1493 2253 |
| 780.4 | -267.23 | 4.62 | -1504.03 | – 1677 – |
| 800.4 | -11.27 | -281.25 | -70.02 | – – – |
| 820.4 | 5.43 | 4.37 | 2.07 | 1912 1715 1181 |
| 840.4 | -68.75 | -3.61 | -0.85 | – – – |
| 860.4 | 1.80 | 4.49 | 3.14 | 1155 1824 1525 |
| 880.4 | 3.68 | 8.41 | 4.22 | 1690 2554 1809 |
| 900.4 | 3.24 | 0.39 | 4.41 | 1620 560 1890 |
| 920.4 | 4.47 | 3.32 | 7.99 | 1945 1677 2602 |
| 940.4 | 4.58 | 3.56 | -0.68 | 2013 1774 – |
| 960.4 | 6.21 | 5.00 | 3.39 | 2393 2147 1769 |
| 980.4 | 9.79 | 8.46 | 6.36 | 3067 2852 2473 |
| 1000.4 | 238.55 | 18.55 | 31.51 | 15451 4309 5616 |
| 1020.4 | -13.01 | 6.92 | 15.60 | – 2685 4030 |
| 1040.4 | -7.30 | -4.61 | -12.73 | – – – |
| 1060.4 | -7.16 | 103.27 | -0.82 | – 10776 – |
| 1080.4 | -0.88 | -5.30 | 1.91 | – – 1494 |
| 1100.4 | -2.08 | -4.02 | -2.02 | – – – |
| 1120.4 | -0.64 | -1.03 | 0.12 | – – 393 |
| 1140.4 | -0.14 | 0.17 | 0.93 | – 470 1098 |
| 1160.4 | 0.46 | -32.66 | -8.78 | 784 – – |
| 1180.4 | 0.81 | 0.26 | 3.28 | 1059 604 2138 |
| 1200.4 | 1.05 | 0.43 | -7.42 | 1228 786 – |
| 1220.4 | 1.23 | 0.95 | -0.21 | 1355 1189 – |
| 1240.4 | 1.38 | 1.18 | 0.63 | 1457 1348 985 |
| 1260.4 | 1.50 | 1.35 | 1.01 | 1545 1465 1267 |
| 1280.4 | 1.61 | 1.49 | 1.25 | 1622 1561 1429 |
| 1300.4 | 1.69 | 1.60 | 1.41 | 1692 1644 1546 |
| 1320.4 | 1.77 | 1.69 | 1.54 | 1756 1718 1639 |
| 1340.4 | 1.84 | 1.77 | 1.64 | 1816 1785 1719 |
| 1360.4 | 1.90 | 1.84 | 1.73 | 1873 1847 1789 |
| 1380.4 | 1.95 | 1.90 | 1.80 | 1927 1905 1853 |
| 1400.4 | 2.00 | 1.96 | 1.87 | 1978 1960 1913 |
| 1420.4 | 2.04 | 2.01 | 1.92 | 2028 2013 1968 |
| 1440.4 | 2.08 | 2.05 | 1.97 | 2076 2064 2021 |
| 1460.4 | 2.11 | 2.09 | 2.01 | 2122 2112 2072 |
| 1480.4 | 2.14 | 2.13 | 2.05 | 2168 2160 2121 |
| 1500.4 | 2.17 | 2.16 | 2.09 | 2213 2206 2168 |
| 1520.4 | 2.20 | 2.19 | 2.12 | 2256 2251 2214 |

Where some of the whole tensor's principal values are negative and others positive the crystal is hyperbolic, and guides light on cones. These are the ranges over which the number of negative values stays the same, leaving out those narrower than 3 cm⁻¹:

| From (cm⁻¹) | To (cm⁻¹) | Signs |
| --- | --- | --- |
| 148 | 154 | one principal value negative |
| 232 | 235 | one principal value negative |
| 245 | 249 | one principal value negative |
| 260 | 263 | one principal value negative |
| 264 | 270 | one principal value negative |
| 317 | 321 | one principal value negative |
| 386 | 391 | one principal value negative |
| 392 | 398 | one principal value negative |
| 400 | 404 | one principal value negative |
| 412 | 420 | one principal value negative |
| 449 | 452 | one principal value negative |
| 455 | 465 | one principal value negative |
| 471 | 479 | one principal value negative |
| 479 | 489 | two negative |
| 491 | 499 | two negative |
| 502 | 507 | two negative |
| 507 | 520 | one principal value negative |
| 553 | 562 | one principal value negative |
| 571 | 580 | one principal value negative |
| 595 | 602 | one principal value negative |
| 604 | 607 | one principal value negative |
| 744 | 749 | one principal value negative |
| 772 | 775 | one principal value negative |
| 780 | 791 | one principal value negative |
| 792 | 800 | one principal value negative |
| 801 | 812 | one principal value negative |
| 826 | 829 | one principal value negative |
| 840 | 853 | one principal value negative |
| 889 | 902 | one principal value negative |
| 931 | 945 | one principal value negative |
| 990 | 1001 | one principal value negative |
| 1002 | 1008 | one principal value negative |
| 1017 | 1027 | one principal value negative |
| 1027 | 1030 | two negative |
| 1031 | 1038 | one principal value negative |
| 1040 | 1046 | one principal value negative |
| 1048 | 1052 | one principal value negative |
| 1052 | 1061 | two negative |
| 1062 | 1066 | all three negative |
| 1066 | 1074 | two negative |
| 1076 | 1091 | two negative |
| 1092 | 1097 | all three negative |
| 1097 | 1110 | two negative |
| 1110 | 1114 | one principal value negative |
| 1114 | 1124 | two negative |
| 1124 | 1130 | one principal value negative |
| 1130 | 1135 | two negative |
| 1135 | 1156 | one principal value negative |
| 1160 | 1178 | one principal value negative |
| 1196 | 1224 | one principal value negative |

A flat face binds a surface polariton near where ε rises through −1, and a small sphere resonates where it rises through −2. Taking each axis as if it were isotropic, and leaving out crossings that lie within 1 cm⁻¹ of a mode with strength along that axis:

| Axis | ε = −1 (cm⁻¹) | ε = −2 (cm⁻¹) |
| --- | --- | --- |
| x | 105, 233, 246, 267, 388, 416, 450, 489, 554, 773, 782, 792, 849, 890, 1007, 1026, 1028, 1042, 1048, 1080, 1106, 1118, 1133 | 105, 233, 245, 267, 388, 416, 450, 488, 498, 553, 773, 782, 848, 890, 1007, 1025, 1041, 1048, 1074, 1077, 1101, 1116, 1131 |
| y | 75, 78, 247, 264, 340, 347, 396, 401, 417, 457, 471, 488, 496, 511, 548, 597, 605, 746, 804, 827, 897, 994, 1002, 1028, 1041, 1086, 1121, 1167 | 75, 78, 247, 347, 395, 401, 417, 457, 471, 488, 495, 508, 597, 746, 803, 827, 896, 994, 1002, 1028, 1041, 1085, 1110, 1164 |
| z | 119, 146, 151, 232, 262, 265, 271, 297, 320, 417, 459, 470, 505, 548, 552, 577, 597, 746, 774, 795, 803, 940, 992, 1002, 1036, 1049, 1060, 1063, 1104, 1116, 1132, 1161, 1213 | 119, 146, 151, 262, 264, 319, 417, 458, 504, 548, 552, 576, 597, 746, 774, 793, 802, 938, 992, 1002, 1036, 1048, 1057, 1100, 1115, 1208 |

With a break of under 0.5 cm⁻¹ taken as none, the widest band in which ε is under −1 is 1051.8–1075.1 cm⁻¹ along x, 1091.5–1120.8 cm⁻¹ along y and 1196.0–1212.6 cm⁻¹ along z. Such a band can end within 1 cm⁻¹ of a mode, and so at a crossing that the table leaves out.

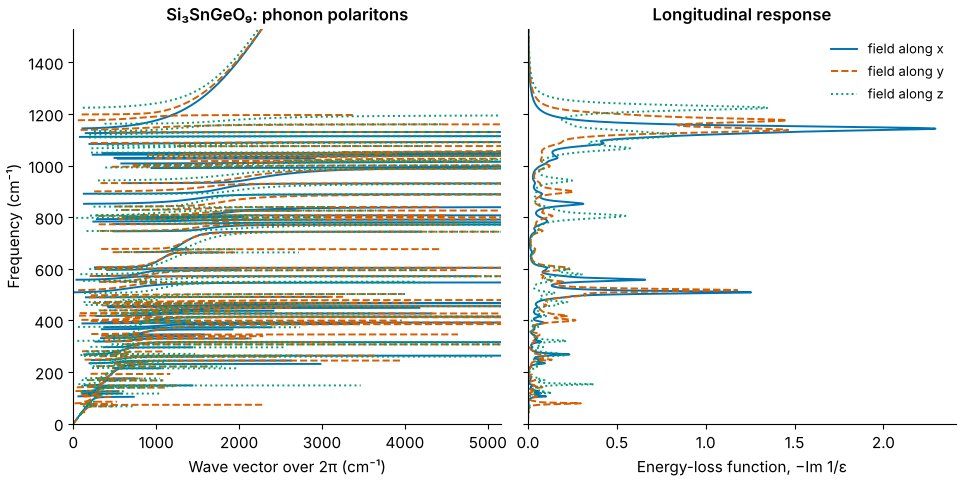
Left: the dispersion of light in ordering F1-1 (P-1), without damping, for a field along each Cartesian axis. No wave travels where a curve is missing. Right: the energy-loss function with the assumed widths, which peaks at the longitudinal frequencies.

The widest ranges over which it is hyperbolic without a break, on a grid with steps of 0.25 cm⁻¹, are 1097–1156, 467–520 and 1017–1061 cm⁻¹.

## Ordering F1-127 (P1)

It stands for 13% of the polymorph at 300 K. Its modes are its own, so what follows isn't averaged with other orderings.

The modes are from r²SCAN+rVV10, and the response to a field from r²SCAN, in our DFT code.

Light and a polar vibration of the same frequency mix into a phonon polariton. Its wave vector is k = 2πν√ε(ν), where ε(ν) is ε∞ plus each mode's S/(ν₀² − ν²). The strengths S follow from the Born charges and the modes, and are printed in the log of the infrared spectrum.

With ε∞ of 2.808, 2.851 and 2.775 along x, y and z, and without damping, these give the following. A dash marks a negative permittivity, at which no wave travels. Only the diagonal is used, which is approximate in a crystal of this low symmetry.

| cm⁻¹ | ε xx | ε yy | ε zz | k/2π along x, y, z's fields (cm⁻¹) |
| --- | --- | --- | --- | --- |
| 20.4 | 5.40 | 6.44 | 5.55 | 47 52 48 |
| 40.4 | 5.45 | 6.90 | 5.65 | 94 106 96 |
| 60.4 | 5.49 | 8.72 | 5.71 | 142 178 144 |
| 80.4 | 5.85 | 1.66 | 5.93 | 195 104 196 |
| 100.4 | 10.30 | 7.46 | 7.25 | 322 274 270 |
| 120.4 | 5.03 | 5.74 | 14.16 | 270 289 453 |
| 140.4 | 5.03 | 7.61 | 8.55 | 315 387 410 |
| 160.4 | 5.34 | 6.64 | 6.55 | 371 413 410 |
| 180.4 | 5.37 | 6.32 | 4.18 | 418 453 369 |
| 200.4 | 4.00 | 5.49 | 4.26 | 401 469 414 |
| 220.4 | 6.00 | 7.13 | 8.56 | 540 589 645 |
| 240.4 | 9.27 | 2.26 | 1.92 | 732 362 333 |
| 260.4 | -20.73 | 4.96 | -6.67 | – 580 – |
| 280.4 | 8.49 | 13.58 | 9.70 | 817 1033 874 |
| 300.4 | 4.72 | 4.84 | 2.97 | 653 661 518 |
| 320.4 | -14.56 | -6.95 | 2.27 | – – 483 |
| 340.4 | 6.19 | 5.75 | 3.97 | 847 816 678 |
| 360.4 | -4.06 | 6.21 | -0.05 | – 898 – |
| 380.4 | 12.99 | 9.39 | 6.68 | 1371 1166 983 |
| 400.4 | 6.75 | 7.31 | 5.59 | 1040 1083 947 |
| 420.4 | 6.16 | 3.83 | 6.49 | 1043 822 1071 |
| 440.4 | 10.22 | 6.83 | 2.63 | 1408 1151 715 |
| 460.4 | 4.16 | 2.51 | 1.10 | 940 729 484 |
| 480.4 | -0.98 | -9.45 | 6.36 | – – 1212 |
| 500.4 | 0.07 | -0.34 | 0.92 | 130 – 479 |
| 520.4 | 2.33 | 1.55 | 2.72 | 795 647 858 |
| 540.4 | -11.50 | -12.16 | -4.26 | – – – |
| 560.4 | -0.23 | 1.63 | 2.22 | – 716 835 |
| 580.4 | 3.12 | 2.41 | 3.69 | 1026 902 1116 |
| 600.4 | 2.25 | 2.83 | 4.08 | 902 1010 1212 |
| 620.4 | 2.81 | 3.33 | 5.18 | 1040 1132 1413 |
| 640.4 | 3.14 | 3.98 | 5.67 | 1134 1278 1525 |
| 660.4 | 3.20 | 4.83 | 5.02 | 1182 1452 1480 |
| 680.4 | 0.95 | -15.51 | -73.35 | 664 – – |
| 700.4 | 2.99 | 1.58 | 2.67 | 1212 880 1145 |
| 720.4 | 3.57 | 3.03 | 3.91 | 1360 1254 1424 |
| 740.4 | 4.19 | 3.56 | 5.24 | 1515 1398 1695 |
| 760.4 | 3.72 | 3.98 | 4.85 | 1467 1517 1674 |
| 780.4 | 3.47 | 3.48 | -0.25 | 1453 1455 – |
| 800.4 | 3.25 | 14.05 | 1.89 | 1443 3000 1099 |
| 820.4 | 3.96 | 2.63 | 3.06 | 1634 1330 1435 |
| 840.4 | 4.48 | 3.58 | 4.30 | 1778 1589 1744 |
| 860.4 | 5.05 | 4.22 | 5.97 | 1933 1768 2102 |
| 880.4 | 6.42 | 6.57 | 20.65 | 2231 2256 4001 |
| 900.4 | 6.80 | 4.53 | 1.56 | 2348 1917 1125 |
| 920.4 | 13.70 | 6.02 | 9.78 | 3407 2259 2879 |
| 940.4 | -4.14 | 19.01 | 4.14 | – 4100 1913 |
| 960.4 | 11.26 | 0.55 | 1.79 | 3223 709 1286 |
| 980.4 | 27.90 | -12.15 | 5.98 | 5178 – 2398 |
| 1000.4 | 4.06 | 0.55 | 13.65 | 2015 745 3696 |
| 1020.4 | -70.85 | 1.73 | 12.00 | – 1342 3535 |
| 1040.4 | -8.16 | -3.98 | -5.99 | – – – |
| 1060.4 | -4.36 | -159.05 | -4.64 | – – – |
| 1080.4 | -0.90 | 0.13 | 5.48 | – 388 2529 |
| 1100.4 | -0.89 | 4.45 | 1.37 | – 2320 1290 |
| 1120.4 | -1.09 | -5.76 | -7.85 | – – – |
| 1140.4 | 0.37 | -0.70 | 0.26 | 697 – 581 |
| 1160.4 | 0.63 | 2.05 | 0.95 | 924 1663 1132 |
| 1180.4 | 0.91 | 0.57 | 12.38 | 1129 893 4153 |
| 1200.4 | 1.12 | 0.75 | 0.49 | 1268 1038 842 |
| 1220.4 | 1.28 | 1.03 | 0.87 | 1381 1239 1141 |
| 1240.4 | 1.41 | 1.24 | 1.11 | 1475 1379 1308 |
| 1260.4 | 1.53 | 1.40 | 1.29 | 1558 1489 1430 |
| 1280.4 | 1.62 | 1.52 | 1.43 | 1631 1581 1529 |
| 1300.4 | 1.71 | 1.63 | 1.54 | 1698 1661 1613 |
| 1320.4 | 1.78 | 1.72 | 1.63 | 1761 1733 1687 |
| 1340.4 | 1.84 | 1.80 | 1.71 | 1819 1798 1755 |
| 1360.4 | 1.90 | 1.87 | 1.78 | 1875 1859 1817 |
| 1380.4 | 1.95 | 1.93 | 1.85 | 1927 1917 1875 |
| 1400.4 | 2.00 | 1.98 | 1.90 | 1978 1971 1930 |
| 1420.4 | 2.04 | 2.03 | 1.95 | 2027 2023 1983 |
| 1440.4 | 2.07 | 2.07 | 1.99 | 2075 2073 2033 |
| 1460.4 | 2.11 | 2.11 | 2.03 | 2121 2122 2082 |
| 1480.4 | 2.14 | 2.15 | 2.07 | 2166 2169 2129 |

Where some of the whole tensor's principal values are negative and others positive the crystal is hyperbolic, and guides light on cones. These are the ranges over which the number of negative values stays the same, leaving out those narrower than 3 cm⁻¹:

| From (cm⁻¹) | To (cm⁻¹) | Signs |
| --- | --- | --- |
| 264 | 267 | one principal value negative |
| 285 | 290 | one principal value negative |
| 320 | 324 | one principal value negative |
| 418 | 421 | one principal value negative |
| 432 | 436 | one principal value negative |
| 444 | 448 | two negative |
| 449 | 452 | one principal value negative |
| 468 | 473 | one principal value negative |
| 475 | 482 | two negative |
| 483 | 493 | two negative |
| 498 | 501 | two negative |
| 502 | 505 | one principal value negative |
| 543 | 553 | one principal value negative |
| 553 | 557 | one principal value negative |
| 558 | 562 | one principal value negative |
| 673 | 678 | one principal value negative |
| 680 | 684 | one principal value negative |
| 778 | 781 | one principal value negative |
| 791 | 797 | one principal value negative |
| 805 | 809 | one principal value negative |
| 884 | 898 | one principal value negative |
| 925 | 937 | one principal value negative |
| 941 | 946 | one principal value negative |
| 963 | 972 | one principal value negative |
| 979 | 982 | one principal value negative |
| 986 | 990 | one principal value negative |
| 991 | 1003 | one principal value negative |
| 1005 | 1010 | one principal value negative |
| 1017 | 1023 | one principal value negative |
| 1023 | 1030 | two negative |
| 1037 | 1044 | two negative |
| 1044 | 1048 | one principal value negative |
| 1051 | 1058 | two negative |
| 1060 | 1072 | two negative |
| 1073 | 1081 | two negative |
| 1084 | 1087 | two negative |
| 1095 | 1099 | two negative |
| 1099 | 1103 | one principal value negative |
| 1103 | 1108 | two negative |
| 1111 | 1115 | two negative |
| 1119 | 1145 | two negative |
| 1145 | 1148 | one principal value negative |
| 1149 | 1154 | one principal value negative |
| 1155 | 1161 | one principal value negative |
| 1162 | 1171 | two negative |
| 1181 | 1189 | one principal value negative |

A flat face binds a surface polariton near where ε rises through −1, and a small sphere resonates where it rises through −2. Taking each axis as if it were isotropic, and leaving out crossings that lie within 1 cm⁻¹ of a mode with strength along that axis:

| Axis | ε = −1 (cm⁻¹) | ε = −2 (cm⁻¹) |
| --- | --- | --- |
| x | 244, 261, 286, 322, 433, 448, 456, 480, 489, 499, 547, 560, 584, 689, 792, 928, 968, 994, 1015, 1031, 1044, 1071, 1080, 1094, 1100, 1112, 1121 | 261, 321, 447, 456, 479, 487, 546, 559, 792, 928, 967, 989, 993, 1014, 1030, 1043, 1069, 1075, 1093, 1097 |
| y | 73, 78, 239, 284, 348, 419, 433, 439, 448, 459, 541, 546, 675, 806, 885, 965, 981, 989, 998, 1015, 1042, 1071, 1077, 1091, 1137, 1157, 1165 | 73, 78, 239, 265, 283, 348, 371, 419, 430, 433, 439, 447, 459, 492, 545, 674, 806, 885, 964, 981, 989, 996, 1014, 1041, 1070, 1075, 1091, 1130, 1163 |
| z | 126, 147, 239, 250, 265, 287, 437, 457, 484, 554, 675, 682, 776, 780, 787, 794, 894, 933, 1007, 1027, 1044, 1056, 1076, 1087, 1093, 1098, 1105, 1115, 1131, 1150, 1159, 1165, 1183 | 147, 265, 286, 434, 456, 484, 554, 674, 682, 776, 780, 787, 793, 893, 931, 1006, 1027, 1043, 1054, 1075, 1087, 1092, 1098, 1104, 1115, 1127, 1158, 1163, 1182 |

With a break of under 0.5 cm⁻¹ taken as none, the widest band in which ε is under −1 is 1048.0–1071.4 cm⁻¹ along x, 1110.5–1137.4 cm⁻¹ along y and 1118.7–1131.3 cm⁻¹ along z. Such a band can end within 1 cm⁻¹ of a mode, and so at a crossing that the table leaves out.

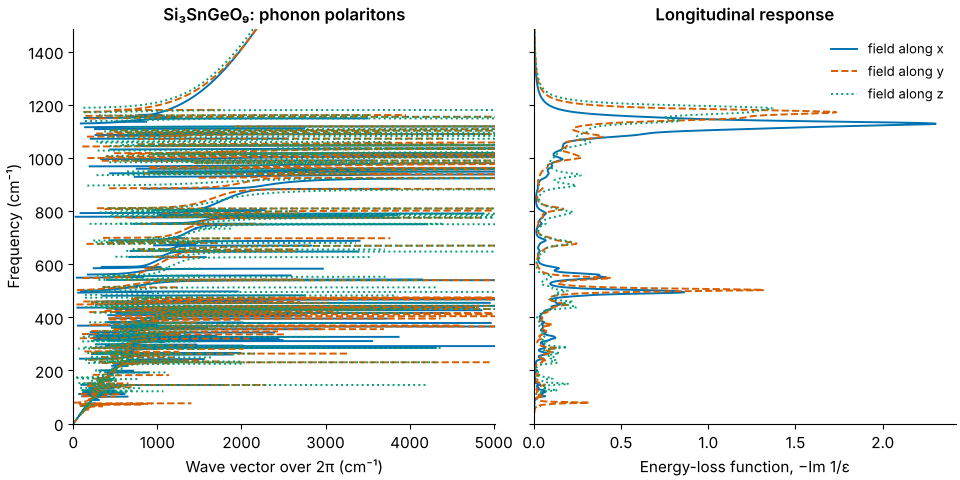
Left: the dispersion of light in ordering F1-127 (P1), without damping, for a field along each Cartesian axis. No wave travels where a curve is missing. Right: the energy-loss function with the assumed widths, which peaks at the longitudinal frequencies.

The widest ranges over which it is hyperbolic without a break, on a grid with steps of 0.25 cm⁻¹, are 1035–1148, 979–1010 and 468–497 cm⁻¹.
